# Adsorption of small molecules: Lu9Nb2Tl, polymorph F1

Lu9Nb2Tl is treated as an alloy, with no charges.

## Set-up

The slabs are cut from polymorph F1, in its state F1-1, which is unrelaxed in DFT. Its indices are those of the surface energies.

The adsorption energy is E = E_both − E_slab − E_molecule, which is negative where the molecule binds. It bears on how the crystal takes to air, and on its use as a sensor or a catalyst.

The face is (001), on its best cut. It is the upper side of the (001) slab, whose other side differs and isn't searched. It is in a slab of 192 atoms whose surface cell is 6.90 by 6.90 Å at 90.0°, with one molecule in it. The sites are searched in PET-MAD, an open machine-learned potential trained on r²SCAN, with the D3 dispersion correction added. In each try the molecule is turned at random, lowered at a random place until it touches, and relaxed together with 8 of the slab's atoms. Those over 4 Å under the top are held. Water is also started split, as OH and H. A molecule counts as split if its own bonds have changed. After each try the molecule is taken away and the face relaxed again. If that lies over 0.05 eV under the clean face, the molecule has also set off a change of the face, and E_slab is the changed face's energy. A try doesn't count if it gains over 6 eV, if it only swaps an H with the slab, or if the molecule or a piece of it ends over 4.5 Å from the slab.

## The search

PET-MAD returned −1140.7744 eV for the clean slab, and the following for the molecules alone.

| Molecule | Energy (eV) | Bonds (Å) |
| --- | --- | --- |
| H₂O | −15.3019 | O–H 0.96, O–H 0.96 |
| CO₂ | −24.7570 | C–O 1.16, C–O 1.16 |
| CO | −16.0395 | O–C 1.13 |
| NH₃ | −20.7768 | N–H 1.01, N–H 1.01, N–H 1.01 |

### H₂O

The contacts are the shortest distance from each of the molecule's elements to the slab, and name the molecule's atom first. The height is its mean above the face's outermost atom.

| Started | Ended | Energy (eV) | E_slab (eV) | Adsorption energy (eV) | Its bonds (Å) | Closest contacts (Å) | Height (Å) | Face's largest move (Å) | Counts |
| --- | --- | --- | --- | --- | --- | --- | --- | --- | --- |
| whole | split | −1159.8059 | −1140.7744 | −3.730 | O–H 0.96 | H–Lu 2.10, O–Lu 2.20 | 0.77 | 0.16 | yes, though still falling |
| split | split | −1159.7757 | −1140.7744 | −3.699 | O–H 0.96 | O–Lu 2.19, H–Lu 2.28 | 1.06 | 0.17 | yes |
| split | split | −1159.7544 | −1140.7744 | −3.678 | O–H 0.96 | H–Lu 2.20, O–Lu 2.31 | 1.27 | 0.70 | yes |
| split | split | −1159.7109 | −1140.7744 | −3.635 | O–H 0.97 | H–Lu 2.13, O–Lu 2.19 | 1.51 | 0.14 | yes |
| split | split | −1159.5595 | −1140.7744 | −3.483 | O–H 0.96 | H–Lu 2.08, O–Lu 2.16 | 1.58 | 0.31 | yes |
| split | split | −1159.5525 | −1140.7744 | −3.476 | O–H 0.96 | H–Lu 2.09, O–Lu 2.17 | 1.59 | 0.30 | yes |
| split | split | −1159.5275 | −1140.7744 | −3.451 | O–H 0.96 | H–Lu 2.08, O–Lu 2.17 | 1.54 | 0.32 | yes |
| whole | whole | −1157.1254 | −1140.7744 | −1.049 | O–H 0.97, O–H 1.02 | O–Lu 2.45, H–Lu 2.76 | 2.02 | 0.05 | yes |
| split | whole | −1157.1193 | −1140.7744 | −1.043 | O–H 0.97, O–H 1.00 | O–Lu 2.46, H–Lu 2.82 | 2.07 | 0.05 | yes |
| whole | whole | −1157.0885 | −1140.7744 | −1.012 | O–H 0.98, O–H 0.98 | O–Lu 2.34, H–Lu 2.76 | 2.27 | 0.09 | yes |
| whole | whole | −1157.0879 | −1140.7744 | −1.012 | O–H 0.98, O–H 0.98 | O–Lu 2.34, H–Lu 2.76 | 2.29 | 0.08 | yes |
| whole | whole | −1157.0804 | −1140.7744 | −1.004 | O–H 0.98, O–H 0.98 | O–Lu 2.34, H–Lu 2.76 | 2.27 | 0.08 | yes |
| whole | whole | −1157.0803 | −1140.7744 | −1.004 | O–H 0.98, O–H 0.98 | O–Lu 2.34, H–Lu 2.76 | 2.24 | 0.09 | yes |
| whole | whole | −1157.0801 | −1140.7744 | −1.004 | O–H 0.97, O–H 0.98 | O–Lu 2.35, H–Lu 2.73 | 2.29 | 0.10 | yes |

### CO₂

| Started | Ended | Energy (eV) | E_slab (eV) | Adsorption energy (eV) | Its bonds (Å) | Closest contacts (Å) | Height (Å) | Face's largest move (Å) | Counts |
| --- | --- | --- | --- | --- | --- | --- | --- | --- | --- |
| whole | whole | −1170.3720 | −1140.7744 | −4.841 | C–O 1.44, C–O 1.44 | O–Lu 2.14, C–Lu 2.46 | 0.84 | 0.17 | yes |
| whole | whole | −1170.3610 | −1140.7744 | −4.830 | C–O 1.44, C–O 1.44 | O–Lu 2.14, C–Lu 2.46 | 0.83 | 0.17 | yes |
| whole | whole | −1170.3608 | −1140.7744 | −4.829 | C–O 1.44, C–O 1.44 | O–Lu 2.14, C–Lu 2.46 | 0.83 | 0.17 | yes |
| whole | whole | −1170.3606 | −1140.7744 | −4.829 | C–O 1.44, C–O 1.44 | O–Lu 2.14, C–Lu 2.46 | 0.83 | 0.17 | yes |
| whole | whole | −1170.3599 | −1140.7744 | −4.828 | C–O 1.44, C–O 1.44 | O–Lu 2.14, C–Lu 2.46 | 0.83 | 0.16 | yes |
| whole | whole | −1169.1460 | −1140.7744 | −3.615 | C–O 1.45, C–O 1.68 | O–Lu 2.05, C–Lu 2.24 | 0.76 | 0.45 | yes, though still falling |
| whole | whole | −1165.8992 | −1140.7744 | −0.368 | C–O 1.16, C–O 1.17 | O–Lu 3.65, C–Lu 4.15 | 3.80 | 0.04 | yes, though still falling |

### CO

| Started | Ended | Energy (eV) | E_slab (eV) | Adsorption energy (eV) | Its bonds (Å) | Closest contacts (Å) | Height (Å) | Face's largest move (Å) | Counts |
| --- | --- | --- | --- | --- | --- | --- | --- | --- | --- |
| whole | whole | −1160.9135 | −1140.7744 | −4.100 | O–C 1.45 | O–Lu 2.17, C–Lu 2.27 | 0.48 | 0.17 | yes |
| whole | whole | −1160.9135 | −1140.7744 | −4.100 | O–C 1.45 | O–Lu 2.16, C–Lu 2.27 | 0.49 | 0.16 | yes |
| whole | whole | −1160.9128 | −1140.7744 | −4.099 | O–C 1.45 | O–Lu 2.16, C–Lu 2.27 | 0.48 | 0.17 | yes |
| whole | whole | −1160.9122 | −1140.7744 | −4.098 | O–C 1.45 | O–Lu 2.16, C–Lu 2.28 | 0.49 | 0.16 | yes |
| whole | split | −1160.6488 | −1140.7744 | −3.835 | none | O–Lu 2.06, C–Lu 2.33 | 0.52 | 0.29 | yes, though still falling |
| whole | whole | −1158.3081 | −1140.7744 | −1.494 | O–C 1.23 | C–Lu 2.15, O–Lu 2.82 | 1.74 | 0.19 | yes, though still falling |
| whole | whole | −1157.1581 | −1140.7744 | −0.344 | O–C 1.17 | C–Lu 3.33, O–Lu 3.43 | 3.09 | 0.09 | yes, though still falling |

### NH₃

| Started | Ended | Energy (eV) | E_slab (eV) | Adsorption energy (eV) | Its bonds (Å) | Closest contacts (Å) | Height (Å) | Face's largest move (Å) | Counts |
| --- | --- | --- | --- | --- | --- | --- | --- | --- | --- |
| whole | whole | −1162.6748 | −1140.7744 | −1.124 | N–H 1.01, N–H 1.01, N–H 1.02 | N–Lu 2.44, H–Lu 2.93 | 2.70 | 0.07 | yes |
| whole | whole | −1162.6744 | −1140.7744 | −1.123 | N–H 1.01, N–H 1.01, N–H 1.02 | N–Lu 2.43, H–Lu 2.94 | 2.70 | 0.05 | yes |
| whole | whole | −1162.6725 | −1140.7744 | −1.121 | N–H 1.01, N–H 1.01, N–H 1.02 | N–Lu 2.44, H–Lu 2.89 | 2.68 | 0.07 | yes |
| whole | whole | −1162.6707 | −1140.7744 | −1.119 | N–H 1.01, N–H 1.02, N–H 1.02 | N–Lu 2.44, H–Lu 2.90 | 2.69 | 0.07 | yes |
| whole | whole | −1162.6691 | −1140.7744 | −1.118 | N–H 1.01, N–H 1.01, N–H 1.02 | N–Lu 2.44, H–Lu 2.92 | 2.69 | 0.07 | yes |
| whole | whole | −1162.6685 | −1140.7744 | −1.117 | N–H 1.01, N–H 1.02, N–H 1.02 | N–Lu 2.44, H–Lu 2.91 | 2.69 | 0.06 | yes |
| whole | whole | −1162.6661 | −1140.7744 | −1.115 | N–H 1.02, N–H 1.02, N–H 1.02 | N–Lu 2.44, H–Lu 2.95 | 2.70 | 0.06 | yes |

For the most strongly bound try, CO₂, E = −1170.3720 − (−1140.7744) − (−24.7570) = −4.841 eV. The whole search took 11 minutes on a machine with 60 CPU cores.

## Result

| Molecule | PET-MAD (eV) | Closest contacts (Å) |
| --- | --- | --- |
| CO₂ | −4.84 | O–Lu 2.14, C–Lu 2.46 |
| CO | −4.10 | O–Lu 2.17, C–Lu 2.27 |
| CO, split | −3.83 or lower | O–Lu 2.06, C–Lu 2.33 |
| H₂O, split | −3.73 or lower | H–Lu 2.10, O–Lu 2.20 |
| NH₃ | −1.12 | N–Lu 2.44, H–Lu 2.93 |
| H₂O | −1.05 | O–Lu 2.45, H–Lu 2.76 |

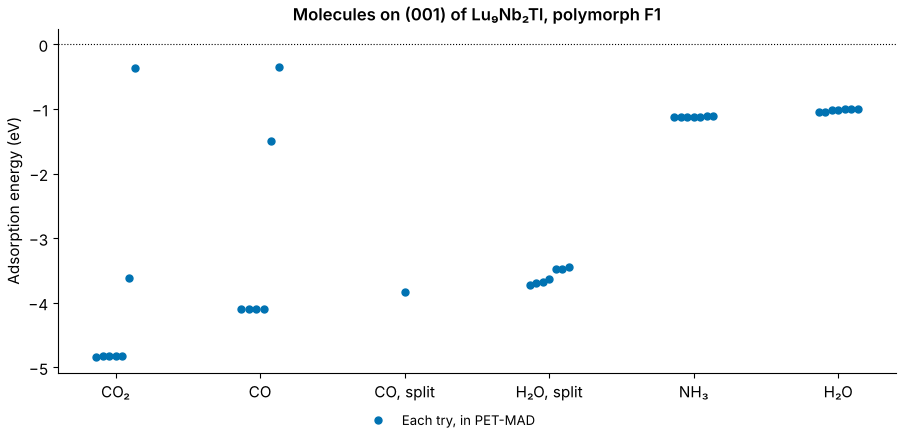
The adsorption energy at the end of each try that counts. Below zero the molecule is bound.

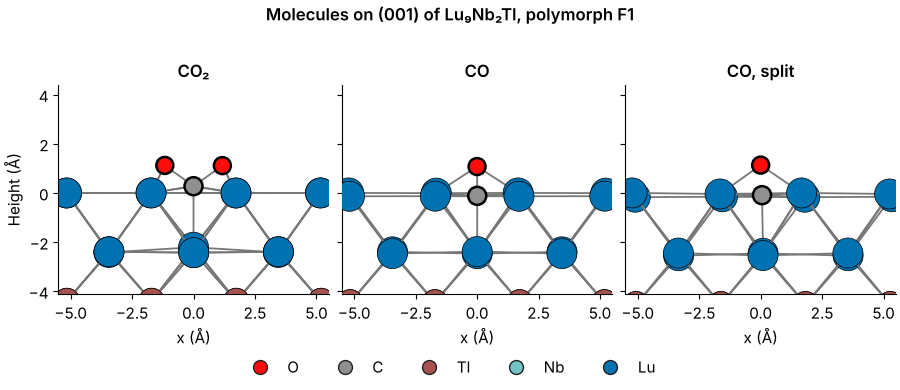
The geometries of the most strongly bound molecules in PET-MAD, seen along y, with a slice of the slab 7.2 Å deep. The molecule's atoms have heavy outlines and are drawn in front, and heights are from the face's outermost atom, which can lie outside the slice.

## Limits

These are static energies at 0 K for one molecule in each cell, with no zero-point energy or entropy. No barrier to splitting was calculated, and a search from random starts can miss the lowest site. Molecules with a spin, such as O₂, were left out, as PET-MAD has none. The lowest try of CO, split hadn't finished relaxing, so its energy is an upper bound in PET-MAD. The lowest try of H₂O, split hadn't finished relaxing, so its energy is an upper bound in PET-MAD. Spin–orbit coupling is left out, though it is strong in Tl. No try has a value in DFT, so these have no error bar.

## Warnings and later runs

These are from the report's output for this calculation, and apply here too.

PET-MAD usually overbinds CO₂. On other faces, DFT bound it more weakly in 95% of 257 checks, by a median of 0.15 eV, or 28%.
